# Phonon polaritons: PtPb3Cl10, polymorph S6

The nominal charges in PtPb3Cl10 are Pt +4, Pb +2 and Cl -1.

The modes are from r²SCAN+rVV10, and the response to a field from r²SCAN, in our DFT code.

Light and a polar vibration of the same frequency mix into a phonon polariton. Its wave vector is k = 2πν√ε(ν), where ε(ν) is ε∞ plus each mode's S/(ν₀² − ν²). The strengths S follow from the Born charges and the modes, and are printed in the log of the infrared spectrum.

With ε∞ of 4.631, 4.620 and 4.297 along x, y and z, and without damping, these give the following. A dash marks a negative permittivity, at which no wave travels. Only the diagonal is used, which is approximate in a crystal of this low symmetry.

| cm⁻¹ | ε xx | ε yy | ε zz | k/2π along x, y, z's fields (cm⁻¹) |
| --- | --- | --- | --- | --- |
| 5.4 | 21.45 | 16.28 | 16.74 | 25 22 22 |
| 10.4 | 22.09 | 16.58 | 17.17 | 49 42 43 |
| 15.4 | 23.34 | 17.14 | 18.00 | 74 64 65 |
| 20.4 | 25.83 | 18.10 | 19.53 | 104 87 90 |
| 25.4 | 32.45 | 19.92 | 23.03 | 145 113 122 |
| 30.4 | 66.87 | 11.15 | 117.90 | 249 102 330 |
| 35.4 | 10.98 | 29.77 | 21.86 | 117 193 166 |
| 40.4 | 11.25 | 2.31 | 4.37 | 136 61 84 |
| 45.4 | 27.98 | 19.24 | 31.38 | 240 199 254 |
| 50.4 | 73.20 | 34.93 | -8.55 | 431 298 – |
| 55.4 | -59.78 | -66.41 | -84.73 | – – – |
| 60.4 | -79.92 | 28.60 | -9.87 | – 323 – |
| 65.4 | -17.02 | -44.13 | -0.43 | – – – |
| 70.4 | 23.26 | -12.06 | 106.70 | 340 – 727 |
| 75.4 | 5.75 | -0.39 | -6.13 | 181 – – |
| 80.4 | 17.41 | -0.39 | 19.49 | 336 – 355 |
| 85.4 | 16.36 | -1.89 | 1.89 | 345 – 118 |
| 90.4 | 30.55 | 8.04 | 4.08 | 500 256 183 |
| 95.4 | -458.84 | 17.78 | 0.50 | – 402 67 |
| 100.4 | -5.87 | 6.67 | 5.97 | – 259 245 |
| 105.4 | -99.31 | 16.84 | -0.23 | – 433 – |
| 110.4 | 3.76 | 5.73 | 7.53 | 214 264 303 |
| 115.4 | -20.45 | 6.96 | 7.80 | – 304 322 |
| 120.4 | -0.64 | 18.84 | 10.33 | – 523 387 |
| 125.4 | -0.95 | -21.36 | 11.25 | – – 421 |
| 130.4 | 17.19 | 1.19 | 38.50 | 541 142 809 |
| 135.4 | -1391.61 | 3.14 | -339.68 | – 240 – |
| 140.4 | -3.56 | 5.89 | 12.15 | – 341 489 |
| 145.4 | -12.77 | -28.32 | 5.42 | – – 339 |
| 150.4 | -8.57 | 7.78 | -1.98 | – 419 – |
| 155.4 | -4.29 | 13.48 | 61.51 | – 570 1219 |
| 160.4 | -4.46 | 82.59 | -27.59 | – 1458 – |
| 165.4 | 1.14 | -5.85 | 6.00 | 177 – 405 |
| 170.4 | -10.53 | 14.54 | -38.76 | – 650 – |
| 175.4 | -0.72 | -18.26 | -7.20 | – – – |
| 180.4 | 1.45 | 10.44 | -7.87 | 217 583 – |
| 185.4 | 7.80 | -52.24 | 0.07 | 518 – 48 |
| 190.4 | -2.89 | -3.93 | -6.61 | – – – |
| 195.4 | -0.54 | 10.69 | -2.84 | – 639 – |
| 200.4 | 0.67 | 2.62 | -1.09 | 164 324 – |
| 205.4 | 1.12 | -5.81 | -0.13 | 218 – – |
| 210.4 | 1.67 | -1.33 | 0.67 | 272 – 172 |
| 215.4 | 2.58 | 0.20 | 2.02 | 346 97 306 |
| 220.4 | 1.46 | 1.34 | 1.42 | 266 255 263 |
| 225.4 | 2.02 | 9.56 | 0.98 | 320 697 223 |
| 230.4 | 2.32 | 2.43 | 1.45 | 351 359 277 |
| 235.4 | 2.55 | 6.20 | 1.76 | 376 586 312 |
| 240.4 | 2.75 | -2.46 | 2.01 | 398 – 341 |
| 245.4 | 2.92 | 0.66 | 2.23 | 419 200 366 |
| 250.4 | 3.08 | 1.50 | 2.42 | 439 306 389 |
| 255.4 | 3.23 | 1.97 | 2.60 | 459 358 411 |
| 260.4 | 3.38 | 2.31 | 2.76 | 479 396 433 |
| 265.4 | 3.52 | 2.58 | 2.92 | 498 427 454 |
| 270.4 | 3.68 | 2.82 | 3.09 | 518 454 475 |
| 275.4 | 3.84 | 3.04 | 3.26 | 539 481 497 |
| 280.4 | 4.01 | 3.26 | 3.47 | 562 506 522 |
| 285.4 | 4.23 | 3.48 | 3.74 | 587 533 552 |
| 290.4 | 4.50 | 3.73 | 4.21 | 616 561 596 |
| 295.4 | 4.92 | 4.05 | 5.54 | 656 594 695 |
| 300.4 | 4.52 | 4.63 | -7.34 | 638 646 – |
| 305.4 | 6.48 | 5.38 | 1.99 | 777 708 431 |
| 310.4 | 0.24 | -122.97 | 2.78 | 151 – 518 |
| 315.4 | 10.77 | 12.71 | 3.62 | 1035 1125 600 |
| 320.4 | -3.59 | 1.63 | 3.16 | – 409 569 |
| 325.4 | 1.83 | 4.38 | 4.12 | 440 681 660 |
| 330.4 | 1.12 | -49.92 | 5.81 | 350 – 796 |
| 335.4 | 0.90 | 0.57 | 0.38 | 318 253 207 |
| 340.4 | 2.29 | 1.83 | 2.49 | 515 460 538 |
| 345.4 | 3.67 | 2.33 | 4.70 | 662 527 748 |
| 350.4 | 2.35 | 2.62 | 2.01 | 537 567 497 |
| 355.4 | 2.76 | 2.82 | 2.59 | 591 597 572 |
| 360.4 | 2.97 | 2.97 | 2.82 | 621 621 605 |
| 365.4 | 3.11 | 3.09 | 2.96 | 644 642 629 |
| 370.4 | 3.22 | 3.19 | 3.06 | 664 661 648 |
| 375.4 | 3.31 | 3.27 | 3.14 | 683 679 666 |
| 380.4 | 3.38 | 3.34 | 3.21 | 700 695 682 |
| 385.4 | 3.45 | 3.40 | 3.27 | 716 711 697 |
| 390.4 | 3.51 | 3.46 | 3.32 | 731 726 711 |
| 395.4 | 3.56 | 3.51 | 3.36 | 746 741 725 |
| 400.4 | 3.60 | 3.56 | 3.40 | 760 755 738 |
| 405.4 | 3.64 | 3.60 | 3.44 | 774 769 752 |
| 410.4 | 3.68 | 3.64 | 3.47 | 788 783 764 |
| 415.4 | 3.72 | 3.67 | 3.50 | 801 796 777 |
| 420.4 | 3.75 | 3.71 | 3.53 | 814 809 790 |
| 425.4 | 3.78 | 3.74 | 3.55 | 827 823 802 |
| 430.4 | 3.81 | 3.77 | 3.58 | 840 835 814 |
| 435.4 | 3.84 | 3.80 | 3.60 | 853 848 826 |

Where some of the whole tensor's principal values are negative and others positive the crystal is hyperbolic, and guides light on cones. These are the ranges over which the number of negative values stays the same, leaving out those narrower than 3 cm⁻¹:

| From (cm⁻¹) | To (cm⁻¹) | Signs |
| --- | --- | --- |
| 49 | 52 | one principal value negative |
| 65 | 69 | two negative |
| 71 | 76 | two negative |
| 76 | 79 | one principal value negative |
| 98 | 101 | one principal value negative |
| 114 | 122 | one principal value negative |
| 126 | 130 | one principal value negative |
| 135 | 141 | one principal value negative |
| 146 | 149 | one principal value negative |
| 152 | 156 | one principal value negative |
| 162 | 165 | two negative |
| 170 | 173 | one principal value negative |
| 174 | 178 | two negative |
| 178 | 183 | one principal value negative |
| 203 | 208 | two negative |
| 208 | 215 | one principal value negative |
| 238 | 243 | one principal value negative |
| 319 | 323 | one principal value negative |

A flat face binds a surface polariton near where ε rises through −1, and a small sphere resonates where it rises through −2. Taking each axis as if it were isotropic, and leaving out crossings that lie within 1 cm⁻¹ of a mode with strength along that axis:

| Axis | ε = −1 (cm⁻¹) | ε = −2 (cm⁻¹) |
| --- | --- | --- |
| x | 32, 53, 57, 63, 68, 72, 101, 109, 120, 141, 148, 162, 175, 194, 322, 334 | 32, 53, 57, 63, 67, 72, 101, 109, 120, 141, 147, 158, 161, 191, 321 |
| y | 40, 57, 75, 97, 108, 129, 166, 192, 199, 211, 242, 318, 333 | 40, 57, 74, 97, 108, 129, 166, 192, 198, 209, 241, 318, 333 |
| z | 40, 51, 62, 78, 82, 133, 137, 145, 150, 163, 177, 185, 219, 302, 335 | 40, 51, 61, 78, 132, 137, 145, 150, 163, 177, 184, 197, 301, 334 |

With a break of under 0.5 cm⁻¹ taken as none, the widest band in which ε is under −1 is 152.1–159.1 cm⁻¹ along x, 202.8–211.3 cm⁻¹ along y and 188.6–200.8 cm⁻¹ along z. Such a band can end within 1 cm⁻¹ of a mode, and so at a crossing that the table leaves out.

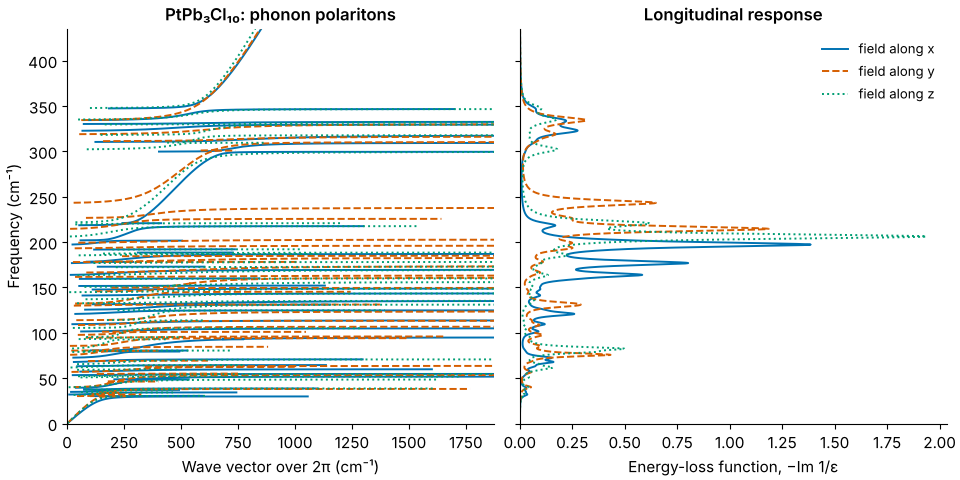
Left: the dispersion of light in polymorph S6 of PtPb3Cl10, without damping, for a field along each Cartesian axis. No wave travels where a curve is missing. Right: the energy-loss function with the assumed widths, which peaks at the longitudinal frequencies.

The widest ranges over which it is hyperbolic without a break, on a grid with steps of 0.07 cm⁻¹, are 55–79, 197–215 and 178–189 cm⁻¹.
